# Phonon polaritons: Si3Ge3C10Se2S2N20F20, polymorph S2

The nominal charges in Si3Ge3C10Se2S2N20F20 are Si +4, Ge +4, C +4, Se +4, S +4, N -3 and F -1.

The modes are from r²SCAN+rVV10, and the response to a field from r²SCAN, in our DFT code. The modes at 7 cm⁻¹ (A), 13 cm⁻¹ (A) and 16 cm⁻¹ (A) can't be told from zero, as the noise in the force constants is worth up to 26 cm⁻¹ there. Such modes are left out below.

Light and a polar vibration of the same frequency mix into a phonon polariton. Its wave vector is k = 2πν√ε(ν), where ε(ν) is ε∞ plus each mode's S/(ν₀² − ν²). The strengths S follow from the Born charges and the modes, and are printed in the log of the infrared spectrum.

With ε∞ of 4.812, 2.168 and 2.206 along x, y and z, and without damping, these give the following. A dash marks a negative permittivity, at which no wave travels. Only the diagonal is used, which is approximate in a crystal of this low symmetry.

| cm⁻¹ | ε xx | ε yy | ε zz | k/2π along x, y, z's fields (cm⁻¹) |
| --- | --- | --- | --- | --- |
| 40.4 | 4.20 | 2.55 | 1.94 | 83 64 56 |
| 80.4 | 5.57 | 2.76 | 3.43 | 190 134 149 |
| 120.4 | 5.75 | 2.80 | 2.83 | 289 201 203 |
| 160.4 | 16.48 | 24.75 | 2.62 | 651 798 260 |
| 200.4 | 5.16 | 2.66 | 2.83 | 455 327 337 |
| 240.4 | 4.10 | -0.34 | 1.78 | 487 – 321 |
| 280.4 | 4.61 | 2.68 | 3.33 | 602 459 512 |
| 320.4 | 4.64 | 2.39 | 2.26 | 690 495 481 |
| 360.4 | 5.77 | 3.52 | 4.63 | 866 676 776 |
| 400.4 | 3.97 | 1.68 | 0.15 | 798 519 154 |
| 440.4 | 4.75 | 2.08 | 2.01 | 960 636 625 |
| 480.4 | 4.93 | 2.21 | 2.46 | 1066 714 753 |
| 520.4 | 5.30 | 2.30 | 2.44 | 1198 790 812 |
| 560.4 | 4.64 | 2.30 | 2.26 | 1207 849 842 |
| 600.4 | 5.05 | 2.51 | 2.60 | 1349 950 968 |
| 640.4 | 5.08 | 2.28 | 2.57 | 1443 967 1026 |
| 680.4 | 2.79 | 2.72 | -0.60 | 1136 1123 – |
| 720.4 | 6.29 | 5.70 | 3.16 | 1807 1719 1281 |
| 760.4 | 4.70 | 2.05 | 2.14 | 1649 1088 1113 |
| 800.4 | 4.96 | 2.26 | 2.45 | 1783 1202 1252 |
| 840.4 | 4.83 | 2.23 | 2.91 | 1848 1255 1434 |
| 880.4 | 5.01 | 2.20 | 0.99 | 1971 1305 875 |
| 920.4 | 4.64 | 2.42 | 1.95 | 1982 1432 1287 |
| 960.4 | 5.40 | 2.85 | 2.69 | 2231 1623 1575 |
| 1000.4 | 6.97 | 2.03 | 1.10 | 2642 1424 1049 |
| 1040.4 | 4.22 | 1.40 | 1.08 | 2137 1233 1083 |
| 1080.4 | 5.64 | 1.88 | 1.75 | 2567 1481 1429 |
| 1120.4 | 4.63 | 2.01 | 1.92 | 2410 1588 1554 |
| 1160.4 | 4.79 | 2.11 | 2.03 | 2540 1685 1654 |
| 1200.4 | 5.00 | 2.26 | 2.15 | 2684 1805 1759 |
| 1240.4 | 4.58 | 2.11 | 2.07 | 2654 1802 1784 |
| 1280.4 | 4.99 | -0.75 | 1.39 | 2861 – 1510 |
| 1320.4 | 1.75 | 1.80 | 2.24 | 1749 1770 1978 |
| 1360.4 | 5.03 | 1.98 | 1.95 | 3050 1915 1900 |
| 1400.4 | 4.32 | 2.04 | 2.03 | 2911 2002 1996 |
| 1440.4 | 4.56 | 2.11 | 2.11 | 3076 2093 2092 |
| 1480.4 | 4.66 | 2.56 | 2.29 | 3195 2369 2242 |
| 1520.4 | 4.54 | 1.92 | 1.88 | 3241 2106 2084 |
| 1560.4 | 4.69 | 2.02 | 2.10 | 3378 2220 2263 |
| 1600.4 | 4.72 | 2.11 | 2.23 | 3476 2322 2389 |
| 1640.4 | 4.74 | 2.06 | 2.13 | 3571 2352 2395 |
| 1680.4 | 4.76 | 2.07 | 2.16 | 3665 2419 2467 |
| 1720.4 | 4.77 | 2.08 | 2.17 | 3759 2483 2535 |
| 1760.4 | 4.79 | 2.09 | 2.19 | 3853 2546 2603 |
| 1800.4 | 4.81 | 2.10 | 2.20 | 3947 2607 2670 |
| 1840.4 | 4.82 | 2.10 | 2.21 | 4041 2669 2737 |
| 1880.4 | 4.84 | 2.11 | 2.22 | 4136 2730 2805 |
| 1920.4 | 4.86 | 2.11 | 2.24 | 4233 2791 2874 |
| 1960.4 | 4.89 | 2.12 | 2.26 | 4333 2851 2944 |
| 2000.4 | 4.92 | 2.12 | 2.28 | 4437 2912 3017 |
| 2040.4 | 4.97 | 2.12 | 2.30 | 4550 2972 3094 |
| 2080.4 | 5.07 | 2.12 | 2.33 | 4683 3032 3178 |
| 2120.4 | 5.29 | 2.13 | 2.38 | 4877 3092 3274 |
| 2160.4 | 6.65 | 2.13 | 2.52 | 5572 3154 3429 |
| 2200.4 | 3.58 | 2.13 | 2.46 | 4163 3210 3454 |
| 2240.4 | 4.32 | 2.13 | 2.77 | 4658 3271 3729 |
| 2280.4 | 4.51 | 2.14 | 4.44 | 4843 3334 4806 |
| 2320.4 | 4.56 | 2.13 | 0.76 | 4956 3388 2023 |
| 2360.4 | 4.61 | 2.14 | 1.63 | 5071 3449 3011 |
| 2400.4 | 4.65 | 2.14 | 1.84 | 5175 3510 3252 |
| 2440.4 | 4.67 | 2.14 | 1.93 | 5272 3568 3388 |
| 2480.4 | 4.68 | 2.14 | 1.98 | 5368 3628 3492 |
| 2520.4 | 4.70 | 2.14 | 2.02 | 5462 3688 3580 |
| 2560.4 | 4.71 | 2.14 | 2.04 | 5555 3747 3659 |
| 2600.4 | 4.72 | 2.14 | 2.06 | 5647 3806 3734 |
| 2640.4 | 4.72 | 2.14 | 2.08 | 5738 3866 3805 |
| 2680.4 | 4.73 | 2.14 | 2.09 | 5829 3925 3873 |
| 2720.4 | 4.73 | 2.15 | 2.10 | 5919 3985 3940 |
| 2760.4 | 4.74 | 2.15 | 2.11 | 6009 4044 4006 |
| 2800.4 | 4.74 | 2.15 | 2.11 | 6099 4103 4071 |
| 2840.4 | 4.75 | 2.15 | 2.12 | 6188 4163 4135 |
| 2880.4 | 4.75 | 2.15 | 2.12 | 6278 4222 4198 |
| 2920.4 | 4.75 | 2.15 | 2.13 | 6367 4281 4261 |
| 2960.4 | 4.76 | 2.15 | 2.13 | 6456 4340 4324 |
| 3000.4 | 4.76 | 2.15 | 2.14 | 6545 4400 4386 |

Where some of the whole tensor's principal values are negative and others positive the crystal is hyperbolic, and guides light on cones. These are the ranges over which the number of negative values stays the same, leaving out those narrower than 3 cm⁻¹:

| From (cm⁻¹) | To (cm⁻¹) | Signs |
| --- | --- | --- |
| 308 | 311 | one principal value negative |
| 369 | 372 | one principal value negative |
| 377 | 381 | one principal value negative |
| 398 | 401 | one principal value negative |
| 692 | 695 | one principal value negative |
| 868 | 876 | one principal value negative |
| 982 | 986 | one principal value negative |
| 992 | 997 | one principal value negative |
| 1014 | 1017 | one principal value negative |
| 1020 | 1026 | one principal value negative |
| 1278 | 1282 | one principal value negative |
| 2176 | 2182 | one principal value negative |
| 2296 | 2312 | one principal value negative |

A flat face binds a surface polariton near where ε rises through −1, and a small sphere resonates where it rises through −2. Taking each axis as if it were isotropic, and leaving out crossings that lie within 1 cm⁻¹ of a mode with strength along that axis:

| Axis | ε = −1 (cm⁻¹) | ε = −2 (cm⁻¹) |
| --- | --- | --- |
| x | 309, 374, 542, 1015, 1319, 1375, 2181 | 1015, 1319, 1375, 2180 |
| y | 240, 367, 380, 693, 984, 1007, 1015, 1022, 1280, 1489 | 379, 693, 984, 1021, 1279 |
| z | 310, 371, 384, 399, 680, 725, 873, 996, 1015, 1028, 1337, 2307 | 309, 371, 399, 680, 872, 995, 1015, 1337, 2304 |

With a break of under 0.5 cm⁻¹ taken as none, the widest band in which ε is under −1 is 2175.9–2181.0 cm⁻¹ along x, 1277.2–1280.1 cm⁻¹ along y and 2295.6–2306.6 cm⁻¹ along z. Such a band can end within 1 cm⁻¹ of a mode, and so at a crossing that the table leaves out.

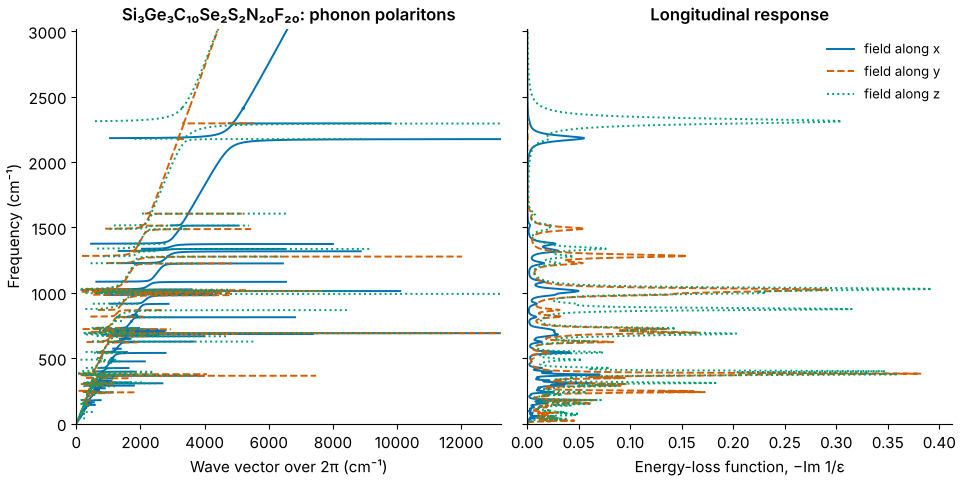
Left: the dispersion of light in polymorph S2 of Si3Ge3C10Se2S2N20F20, without damping, for a field along each Cartesian axis. No wave travels where a curve is missing. Right: the energy-loss function with the assumed widths, which peaks at the longitudinal frequencies.

The widest ranges over which it is hyperbolic without a break, on a grid with steps of 0.50 cm⁻¹, are 2296–2312, 1020–1030 and 868–876 cm⁻¹.
